# Raman spectra of a single crystal: Np5Ge4F28, polymorph S4

The nominal charges in Np5Ge4F28 are Np +4, Ge +2 and F -1.

## Ordering F3-1 (P1)

It stands for 89% of the polymorph at 300 K. Its modes are its own, so what follows isn't averaged with other orderings.

The modes are from r²SCAN+rVV10 with a Hubbard U of 3.13 eV on Np, and the response to a field from HSE06, in our DFT code. The log of the vibrations tells of the spins and the U.

A single crystal shows a mode's Raman tensor entry by entry. With the laser polarised along i and the analyser along j, a line's area goes as the square of the entry ij, summed over a degenerate mode's partners, times (ν₀ − ν)⁴ (n + 1)/ν, as in a powder. The tensors are those calculated for the Raman spectrum, in the Cartesian axes of the relaxed cell, and are printed in its log.

The largest area is that of the mode at 554 cm⁻¹ (A) in the geometry xx, where the squared entry is 4.1937 Å⁴/amu. With that as 100, at 532 nm and 300 K, the areas are:

| cm⁻¹ | Symmetry | xx | yy | zz | yz | xz | xy |
| --- | --- | --- | --- | --- | --- | --- | --- |
| 31.3 | A | 43.4 | 0.0 | 43.4 | 0.8 | 1.7 | 0.0 |
| 36.5 | A | 0.9 | 0.3 | 12.3 | 2.8 | 0.5 | 32.4 |
| 41.6 | A | 4.0 | 7.0 | 0.6 | 7.3 | 11.1 | 3.6 |
| 43.3 | A | 6.8 | 0.8 | 2.8 | 0.0 | 0.6 | 0.3 |
| 46.5 | A | 13.6 | 7.7 | 0.2 | 0.5 | 5.4 | 20.4 |
| 52.3 | A | 95.5 | 34.8 | 2.3 | 0.1 | 12.3 | 0.2 |
| 55.6 | A | 2.2 | 0.7 | 25.7 | 2.7 | 6.3 | 0.1 |
| 61.8 | A | 30.6 | 1.5 | 6.9 | 2.2 | 25.6 | 8.9 |
| 66.3 | A | 1.9 | 3.6 | 8.6 | 0.0 | 1.7 | 24.5 |
| 70.8 | A | 1.6 | 3.6 | 4.1 | 0.2 | 55.1 | 6.3 |
| 75.1 | A | 36.3 | 0.7 | 9.7 | 0.1 | 4.1 | 1.3 |
| 80.7 | A | 6.0 | 7.4 | 2.1 | 1.1 | 1.0 | 0.1 |
| 82.7 | A | 2.1 | 0.9 | 3.5 | 2.3 | 6.6 | 31.1 |
| 87.9 | A | 3.1 | 0.3 | 0.6 | 0.1 | 5.7 | 5.2 |
| 89.9 | A | 55.2 | 0.8 | 5.2 | 0.9 | 6.1 | 16.6 |
| 92.5 | A | 3.4 | 3.0 | 17.9 | 0.0 | 0.6 | 26.7 |
| 95.5 | A | 13.1 | 3.5 | 5.3 | 0.4 | 2.0 | 0.4 |
| 99.6 | A | 20.3 | 3.7 | 1.9 | 0.9 | 1.8 | 0.0 |
| 101.7 | A | 5.2 | 2.2 | 0.0 | 0.5 | 1.6 | 0.5 |
| 105.5 | A | 8.4 | 1.3 | 8.1 | 1.2 | 3.7 | 2.6 |
| 109.2 | A | 0.2 | 0.0 | 18.0 | 2.1 | 13.1 | 0.7 |
| 111.9 | A | 1.0 | 2.1 | 1.2 | 0.2 | 3.5 | 1.5 |
| 113.8 | A | 17.4 | 2.5 | 6.7 | 0.4 | 1.1 | 0.1 |
| 116.4 | A | 0.9 | 6.3 | 0.4 | 0.0 | 12.0 | 0.1 |
| 117.3 | A | 4.6 | 0.0 | 2.0 | 0.5 | 3.4 | 0.2 |
| 120.0 | A | 10.8 | 0.1 | 10.5 | 1.1 | 5.4 | 1.5 |
| 122.4 | A | 13.1 | 9.6 | 37.8 | 0.1 | 3.4 | 0.5 |
| 125.8 | A | 4.5 | 0.0 | 1.0 | 1.3 | 1.8 | 0.9 |
| 129.7 | A | 0.2 | 0.3 | 5.4 | 0.7 | 1.7 | 0.0 |
| 131.5 | A | 14.5 | 0.0 | 0.6 | 2.3 | 6.8 | 0.1 |
| 133.8 | A | 2.8 | 1.9 | 0.3 | 0.2 | 7.3 | 7.2 |
| 137.1 | A | 0.9 | 0.0 | 0.1 | 0.4 | 3.5 | 2.0 |
| 140.1 | A | 5.7 | 2.9 | 24.7 | 1.0 | 4.1 | 1.2 |
| 143.4 | A | 1.9 | 0.2 | 10.2 | 1.6 | 1.2 | 0.7 |
| 143.8 | A | 0.7 | 0.6 | 0.7 | 3.9 | 0.4 | 9.6 |
| 145.8 | A | 1.1 | 0.0 | 0.3 | 0.1 | 1.1 | 1.6 |
| 151.4 | A | 1.2 | 4.6 | 7.5 | 5.5 | 0.0 | 0.4 |
| 154.4 | A | 21.6 | 0.6 | 2.7 | 0.3 | 1.6 | 0.0 |
| 156.2 | A | 2.2 | 0.8 | 1.5 | 3.8 | 0.1 | 6.4 |
| 161.8 | A | 0.2 | 0.2 | 1.2 | 0.0 | 1.1 | 0.1 |
| 164.4 | A | 4.0 | 0.1 | 13.8 | 0.0 | 4.7 | 0.0 |
| 166.3 | A | 0.7 | 13.5 | 0.2 | 1.4 | 0.0 | 1.2 |
| 171.3 | A | 1.5 | 1.8 | 4.1 | 0.2 | 0.0 | 0.3 |
| 174.3 | A | 12.4 | 1.6 | 9.1 | 0.1 | 0.0 | 0.7 |
| 176.1 | A | 0.1 | 1.0 | 5.9 | 0.0 | 7.4 | 3.0 |
| 181.4 | A | 0.0 | 2.9 | 0.0 | 0.1 | 0.0 | 0.4 |
| 182.8 | A | 0.6 | 0.1 | 0.4 | 1.2 | 0.1 | 0.3 |
| 189.7 | A | 2.8 | 3.5 | 12.5 | 0.0 | 3.9 | 0.7 |
| 191.3 | A | 1.1 | 1.4 | 0.0 | 0.0 | 2.0 | 0.0 |
| 193.6 | A | 0.0 | 0.0 | 1.8 | 0.1 | 2.6 | 0.0 |
| 194.8 | A | 0.2 | 1.4 | 0.1 | 0.0 | 1.2 | 0.2 |
| 201.6 | A | 2.3 | 0.2 | 5.8 | 0.3 | 5.0 | 0.1 |
| 201.8 | A | 2.9 | 0.0 | 2.5 | 0.0 | 9.9 | 0.2 |
| 205.1 | A | 2.9 | 0.9 | 0.5 | 0.2 | 1.2 | 0.5 |
| 211.3 | A | 0.1 | 0.1 | 3.3 | 0.9 | 1.2 | 0.2 |
| 213.8 | A | 0.0 | 0.1 | 14.7 | 0.6 | 4.4 | 0.2 |
| 219.1 | A | 3.0 | 0.0 | 0.2 | 0.1 | 1.1 | 1.4 |
| 220.8 | A | 3.9 | 4.3 | 0.1 | 0.3 | 0.3 | 0.5 |
| 223.3 | A | 6.1 | 0.6 | 0.4 | 0.4 | 0.3 | 5.0 |
| 232.5 | A | 2.8 | 0.8 | 0.1 | 0.0 | 0.1 | 2.2 |
| 236.5 | A | 1.4 | 5.1 | 3.4 | 0.1 | 0.1 | 3.4 |
| 237.2 | A | 1.7 | 0.9 | 17.2 | 0.2 | 0.6 | 1.4 |
| 239.7 | A | 2.8 | 1.9 | 5.9 | 0.7 | 0.2 | 0.6 |
| 247.5 | A | 0.2 | 0.7 | 1.8 | 2.3 | 1.9 | 0.6 |
| 252.1 | A | 0.6 | 0.7 | 0.8 | 0.0 | 2.7 | 1.0 |
| 255.1 | A | 8.1 | 0.6 | 0.3 | 0.6 | 0.0 | 0.2 |
| 257.9 | A | 3.1 | 1.0 | 3.2 | 0.0 | 1.0 | 0.1 |
| 261.9 | A | 0.0 | 1.5 | 2.2 | 0.3 | 0.0 | 0.1 |
| 266.1 | A | 0.2 | 5.2 | 1.0 | 0.0 | 0.1 | 1.1 |
| 266.8 | A | 1.8 | 3.2 | 0.2 | 0.2 | 2.6 | 0.9 |
| 274.5 | A | 0.1 | 0.9 | 0.0 | 0.3 | 0.5 | 0.1 |
| 275.8 | A | 3.6 | 0.1 | 0.0 | 0.1 | 1.1 | 0.6 |
| 280.0 | A | 11.6 | 0.0 | 0.7 | 1.2 | 3.2 | 0.5 |
| 289.2 | A | 1.3 | 0.3 | 0.1 | 0.8 | 0.0 | 0.0 |
| 290.8 | A | 0.4 | 0.4 | 0.0 | 0.7 | 2.6 | 0.5 |
| 303.5 | A | 4.9 | 1.9 | 1.1 | 0.1 | 2.4 | 0.1 |
| 307.2 | A | 0.0 | 1.0 | 1.3 | 1.0 | 15.0 | 0.3 |
| 312.4 | A | 1.0 | 0.0 | 0.5 | 0.0 | 5.2 | 0.0 |
| 313.6 | A | 1.3 | 0.1 | 0.2 | 2.4 | 0.0 | 0.1 |
| 320.5 | A | 3.8 | 0.2 | 0.5 | 0.2 | 0.7 | 2.8 |
| 331.3 | A | 0.1 | 5.9 | 1.3 | 2.3 | 1.2 | 0.8 |
| 337.4 | A | 0.0 | 0.4 | 4.8 | 3.1 | 0.1 | 0.2 |
| 351.1 | A | 0.3 | 0.0 | 0.0 | 0.1 | 3.5 | 0.0 |
| 356.3 | A | 1.7 | 5.2 | 0.4 | 1.3 | 0.6 | 0.0 |
| 364.0 | A | 0.5 | 0.2 | 4.4 | 1.4 | 0.1 | 0.0 |
| 365.6 | A | 0.8 | 0.1 | 1.4 | 0.1 | 0.1 | 0.2 |
| 372.6 | A | 0.0 | 0.2 | 1.2 | 0.1 | 0.5 | 0.0 |
| 375.5 | A | 1.9 | 0.6 | 1.9 | 2.1 | 0.1 | 0.1 |
| 382.1 | A | 0.3 | 4.9 | 0.3 | 2.3 | 0.0 | 2.2 |
| 389.4 | A | 8.8 | 14.3 | 3.6 | 0.9 | 0.3 | 0.7 |
| 396.8 | A | 0.1 | 0.3 | 0.0 | 1.6 | 0.3 | 0.0 |
| 404.5 | A | 0.0 | 9.0 | 3.8 | 0.9 | 3.1 | 0.4 |
| 405.5 | A | 1.7 | 19.4 | 0.0 | 2.3 | 1.5 | 14.4 |
| 408.4 | A | 19.4 | 10.3 | 0.1 | 1.3 | 3.0 | 0.1 |
| 416.9 | A | 16.2 | 24.6 | 31.1 | 1.1 | 0.6 | 0.9 |
| 420.8 | A | 0.1 | 0.2 | 3.3 | 6.4 | 3.8 | 0.0 |
| 435.2 | A | 39.0 | 0.2 | 1.4 | 1.1 | 9.7 | 4.5 |
| 454.1 | A | 12.5 | 13.5 | 0.8 | 0.0 | 0.4 | 1.0 |
| 461.0 | A | 14.3 | 28.5 | 17.4 | 0.0 | 0.3 | 0.3 |
| 470.6 | A | 19.0 | 19.0 | 23.7 | 0.1 | 2.5 | 0.4 |
| 499.1 | A | 10.7 | 2.1 | 0.6 | 1.1 | 4.6 | 0.4 |
| 518.0 | A | 23.5 | 24.2 | 6.5 | 2.8 | 1.0 | 1.1 |
| 534.5 | A | 2.6 | 1.4 | 0.8 | 0.6 | 2.7 | 1.8 |
| 553.8 | A | 100.0 | 1.4 | 16.5 | 0.1 | 4.2 | 1.2 |
| 562.1 | A | 3.5 | 1.4 | 0.1 | 0.0 | 0.1 | 3.7 |
| 574.0 | A | 67.2 | 10.9 | 5.2 | 0.0 | 2.7 | 6.6 |
| 588.9 | A | 4.3 | 1.2 | 0.0 | 0.1 | 0.0 | 1.2 |
| 594.5 | A | 7.8 | 0.1 | 0.4 | 1.9 | 0.0 | 0.0 |

The polar modes' values are for transverse waves, and a geometry that makes a longitudinal or an oblique wave would shift them.

The Raman tensors are static ones, which hold for a laser well below the crystal's electronic transitions. On its k-mesh, r²SCAN+rVV10+U gives a gap of 2.53 eV and a smallest direct gap of 2.55 eV. The HSE06 run for the field gives a gap of 3.20 eV on its own mesh. The laser's 2.33 eV is 0.20 eV below the smallest calculated gap, where the approach to resonance can already strengthen some lines more than others.

These gaps are only a guide to where absorption starts, since semilocal functionals tend to make gaps too small, a k-mesh can miss the band edges, and excitons are left out. The modes' frequencies and symmetries don't depend on the laser, but the strengths are those of scattering far from resonance, and a spectrum measured with this laser may have different ones.

A band gap doesn't give the energies of any transitions within the f shell of Np, which can lie below it. One near the laser's energy could change the lines' strengths.

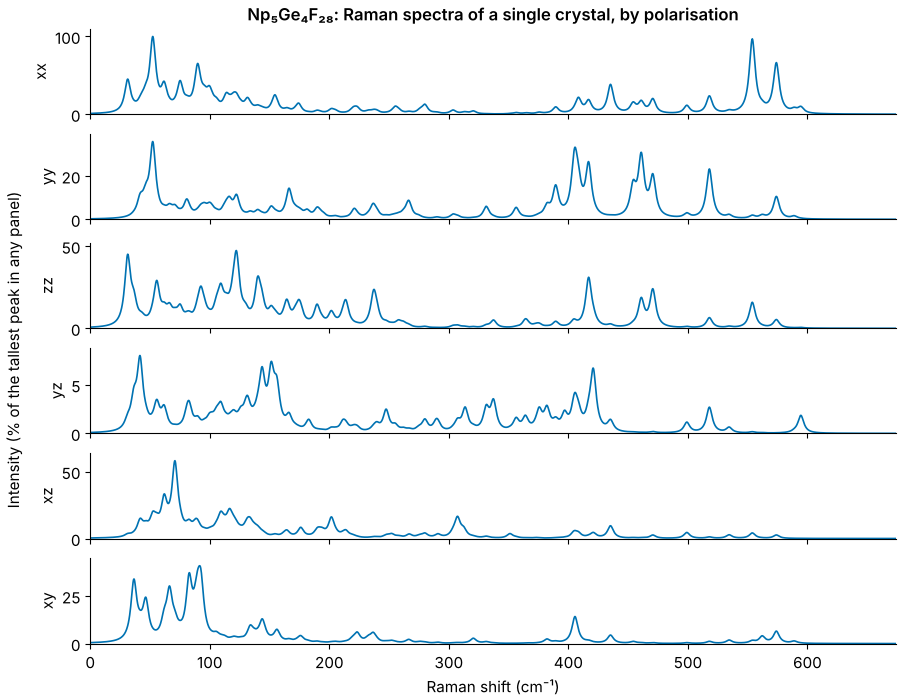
The Raman spectra of a single crystal of ordering F3-1 (P1) at 532 nm and 300 K, with resonance left out. Each panel's two letters are the Cartesian axes along which the incoming and the scattered light are polarised, and each has its own scale. Lines are drawn 6 cm⁻¹ wide.

## Ordering F3-2 (P1)

It stands for 11% of the polymorph at 300 K. Its modes are its own, so what follows isn't averaged with other orderings. It was relaxed again for the vibrations, and in this relaxation the structure became that of polymorph S11 (no atom is over 0.09 Å from it), so these are S11's values.

The modes are from r²SCAN+rVV10 with a Hubbard U of 3.13 eV on Np, and the response to a field from HSE06, in our DFT code. The log of the vibrations tells of the spins and the U.

A single crystal shows a mode's Raman tensor entry by entry. With the laser polarised along i and the analyser along j, a line's area goes as the square of the entry ij, summed over a degenerate mode's partners, times (ν₀ − ν)⁴ (n + 1)/ν, as in a powder. The tensors are those calculated for the Raman spectrum, in the Cartesian axes of the relaxed cell, and are printed in its log.

The largest area is that of the mode at 60 cm⁻¹ (A) in the geometry zz, where the squared entry is 0.2045 Å⁴/amu. With that as 100, at 532 nm and 300 K, the areas are:

| cm⁻¹ | Symmetry | xx | yy | zz | yz | xz | xy |
| --- | --- | --- | --- | --- | --- | --- | --- |
| 35.8 | A | 9.6 | 2.3 | 5.6 | 1.3 | 9.4 | 2.7 |
| 39.0 | A | 10.4 | 2.9 | 15.7 | 0.6 | 0.4 | 0.1 |
| 43.9 | A | 0.0 | 15.9 | 1.8 | 0.4 | 2.5 | 10.6 |
| 47.4 | A | 8.5 | 2.1 | 52.8 | 0.9 | 4.3 | 17.5 |
| 50.1 | A | 11.9 | 2.8 | 30.6 | 9.3 | 0.0 | 1.3 |
| 53.4 | A | 2.8 | 0.1 | 2.0 | 3.8 | 0.2 | 1.7 |
| 59.8 | A | 0.2 | 10.7 | 100.0 | 0.3 | 4.1 | 0.1 |
| 63.9 | A | 0.6 | 0.0 | 0.0 | 5.8 | 2.6 | 2.6 |
| 65.6 | A | 0.1 | 3.7 | 61.8 | 6.1 | 0.9 | 3.5 |
| 72.7 | A | 0.2 | 0.1 | 27.9 | 0.0 | 1.8 | 2.2 |
| 74.1 | A | 1.5 | 1.3 | 2.3 | 0.4 | 0.0 | 1.8 |
| 76.1 | A | 0.0 | 0.4 | 16.4 | 6.6 | 0.2 | 0.3 |
| 81.2 | A | 4.6 | 0.8 | 0.2 | 3.3 | 0.1 | 1.4 |
| 83.6 | A | 0.4 | 0.0 | 0.5 | 0.1 | 0.1 | 0.0 |
| 87.7 | A | 0.7 | 17.8 | 6.3 | 0.9 | 0.4 | 0.3 |
| 92.5 | A | 0.8 | 2.3 | 6.1 | 2.5 | 0.5 | 0.5 |
| 95.8 | A | 0.2 | 0.3 | 3.6 | 0.2 | 0.2 | 0.4 |
| 98.5 | A | 0.1 | 0.5 | 6.1 | 3.3 | 1.4 | 0.2 |
| 100.7 | A | 0.2 | 3.3 | 0.2 | 0.7 | 0.0 | 0.1 |
| 104.9 | A | 0.4 | 2.4 | 0.8 | 0.9 | 0.6 | 2.3 |
| 107.0 | A | 0.3 | 5.0 | 12.2 | 0.3 | 0.6 | 5.5 |
| 109.3 | A | 1.0 | 0.1 | 0.7 | 0.0 | 0.9 | 0.6 |
| 111.0 | A | 7.4 | 0.0 | 36.2 | 0.1 | 0.6 | 0.9 |
| 113.0 | A | 0.0 | 11.0 | 2.1 | 2.7 | 5.3 | 0.0 |
| 114.7 | A | 15.2 | 0.1 | 2.4 | 0.0 | 0.1 | 0.9 |
| 118.6 | A | 0.1 | 4.1 | 2.6 | 0.5 | 0.0 | 0.6 |
| 122.9 | A | 1.5 | 0.0 | 2.2 | 0.1 | 3.5 | 0.3 |
| 126.1 | A | 0.0 | 0.6 | 5.9 | 0.2 | 3.2 | 6.8 |
| 128.3 | A | 1.5 | 8.0 | 0.0 | 0.4 | 0.5 | 0.1 |
| 130.2 | A | 0.0 | 0.5 | 4.4 | 7.9 | 0.1 | 0.2 |
| 134.2 | A | 0.0 | 7.4 | 13.8 | 7.2 | 0.1 | 1.2 |
| 136.6 | A | 1.6 | 0.2 | 0.1 | 4.1 | 0.6 | 0.0 |
| 138.3 | A | 1.1 | 0.1 | 1.4 | 0.0 | 0.2 | 0.6 |
| 141.0 | A | 7.1 | 0.1 | 0.1 | 0.9 | 0.0 | 0.8 |
| 143.0 | A | 1.8 | 0.2 | 0.1 | 0.7 | 0.6 | 0.2 |
| 143.2 | A | 2.2 | 0.5 | 0.9 | 0.1 | 0.0 | 6.0 |
| 147.0 | A | 0.9 | 0.4 | 2.2 | 0.3 | 0.9 | 0.1 |
| 151.5 | A | 6.6 | 0.4 | 1.0 | 0.0 | 1.1 | 0.2 |
| 156.8 | A | 2.9 | 1.1 | 0.7 | 0.1 | 1.3 | 2.4 |
| 157.8 | A | 4.6 | 3.2 | 0.0 | 0.0 | 0.1 | 2.8 |
| 159.9 | A | 0.8 | 0.3 | 0.9 | 0.0 | 0.7 | 0.2 |
| 163.5 | A | 3.8 | 0.5 | 0.9 | 1.3 | 0.6 | 0.1 |
| 166.9 | A | 5.8 | 0.6 | 3.3 | 0.7 | 2.9 | 1.8 |
| 169.7 | A | 0.2 | 5.1 | 3.1 | 1.2 | 0.2 | 0.3 |
| 175.2 | A | 0.8 | 0.2 | 0.0 | 0.7 | 0.0 | 0.5 |
| 177.0 | A | 2.0 | 0.5 | 0.2 | 0.0 | 0.5 | 1.0 |
| 181.1 | A | 0.9 | 0.1 | 1.5 | 0.1 | 0.2 | 0.6 |
| 182.5 | A | 1.6 | 1.4 | 4.7 | 0.7 | 0.5 | 0.2 |
| 184.5 | A | 0.5 | 0.0 | 3.6 | 1.3 | 0.2 | 0.1 |
| 193.5 | A | 0.9 | 1.2 | 3.1 | 0.0 | 0.1 | 0.0 |
| 196.0 | A | 0.0 | 0.1 | 0.1 | 0.3 | 2.6 | 0.2 |
| 199.1 | A | 6.6 | 0.2 | 1.1 | 0.2 | 0.0 | 2.3 |
| 201.8 | A | 4.7 | 0.0 | 0.0 | 0.3 | 0.3 | 0.0 |
| 205.1 | A | 0.2 | 4.6 | 0.1 | 1.0 | 0.3 | 1.2 |
| 209.1 | A | 0.0 | 0.0 | 0.2 | 1.1 | 0.1 | 0.3 |
| 212.8 | A | 1.0 | 0.8 | 0.0 | 0.1 | 0.0 | 0.7 |
| 216.7 | A | 0.2 | 7.0 | 0.0 | 1.0 | 0.6 | 0.7 |
| 220.7 | A | 0.0 | 0.5 | 2.7 | 0.6 | 0.0 | 0.5 |
| 223.6 | A | 0.6 | 1.0 | 0.0 | 0.1 | 0.6 | 0.2 |
| 226.5 | A | 0.0 | 2.0 | 0.2 | 0.0 | 0.5 | 0.4 |
| 234.9 | A | 0.1 | 4.2 | 1.9 | 0.7 | 0.6 | 0.0 |
| 238.7 | A | 0.5 | 0.2 | 0.0 | 0.0 | 0.1 | 0.0 |
| 241.1 | A | 0.4 | 11.7 | 0.3 | 0.3 | 0.1 | 0.2 |
| 247.9 | A | 0.1 | 3.0 | 0.3 | 0.2 | 0.0 | 0.9 |
| 250.3 | A | 0.5 | 0.2 | 0.0 | 0.6 | 0.0 | 0.4 |
| 253.2 | A | 0.6 | 2.7 | 2.2 | 1.3 | 0.0 | 0.0 |
| 257.8 | A | 0.4 | 0.1 | 0.1 | 0.1 | 2.0 | 0.0 |
| 263.3 | A | 1.4 | 0.2 | 1.8 | 0.3 | 0.3 | 0.0 |
| 268.3 | A | 0.5 | 0.2 | 0.9 | 0.2 | 2.0 | 0.4 |
| 269.2 | A | 0.4 | 0.2 | 1.3 | 0.4 | 0.5 | 0.6 |
| 271.6 | A | 0.0 | 0.1 | 0.2 | 0.1 | 1.0 | 0.5 |
| 274.8 | A | 0.0 | 0.1 | 0.6 | 0.2 | 0.4 | 0.0 |
| 286.4 | A | 0.0 | 0.2 | 0.6 | 0.0 | 0.0 | 0.4 |
| 288.7 | A | 0.0 | 1.2 | 0.3 | 0.0 | 0.0 | 0.4 |
| 293.3 | A | 0.4 | 0.0 | 0.3 | 0.0 | 2.1 | 0.1 |
| 299.9 | A | 0.8 | 1.1 | 0.7 | 0.4 | 0.0 | 0.6 |
| 304.4 | A | 0.0 | 2.9 | 0.6 | 0.0 | 1.4 | 0.3 |
| 313.6 | A | 4.4 | 1.6 | 0.0 | 0.1 | 1.0 | 0.0 |
| 323.6 | A | 2.2 | 0.1 | 1.6 | 0.2 | 0.9 | 0.3 |
| 325.3 | A | 1.0 | 0.1 | 0.0 | 2.4 | 1.6 | 0.1 |
| 331.2 | A | 6.1 | 0.2 | 4.4 | 1.7 | 1.7 | 1.9 |
| 340.0 | A | 0.0 | 3.2 | 0.0 | 0.3 | 0.0 | 2.2 |
| 342.4 | A | 0.2 | 0.3 | 0.0 | 0.5 | 1.9 | 5.2 |
| 348.5 | A | 0.4 | 0.1 | 4.8 | 0.6 | 1.1 | 0.9 |
| 350.0 | A | 0.3 | 12.5 | 3.8 | 0.5 | 0.1 | 0.1 |
| 355.2 | A | 8.6 | 2.1 | 0.1 | 1.2 | 1.0 | 0.6 |
| 359.3 | A | 1.4 | 6.2 | 5.6 | 0.9 | 0.1 | 0.0 |
| 362.4 | A | 2.5 | 3.2 | 1.1 | 0.3 | 0.1 | 0.6 |
| 364.8 | A | 2.8 | 1.6 | 3.1 | 0.2 | 0.4 | 0.7 |
| 375.5 | A | 3.9 | 2.0 | 3.5 | 3.8 | 0.7 | 0.9 |
| 383.5 | A | 0.4 | 6.2 | 0.7 | 1.6 | 0.2 | 4.4 |
| 388.6 | A | 8.6 | 15.6 | 21.6 | 1.5 | 0.0 | 0.5 |
| 394.5 | A | 1.8 | 1.6 | 3.5 | 0.4 | 0.0 | 2.5 |
| 403.2 | A | 1.1 | 0.2 | 2.8 | 6.1 | 0.3 | 0.0 |
| 412.7 | A | 0.1 | 5.2 | 3.3 | 0.3 | 0.1 | 0.5 |
| 413.4 | A | 0.3 | 8.4 | 11.2 | 0.2 | 0.4 | 0.8 |
| 430.1 | A | 0.3 | 1.9 | 6.5 | 0.8 | 0.1 | 0.5 |
| 430.7 | A | 2.7 | 0.0 | 1.5 | 1.6 | 1.7 | 1.7 |
| 443.2 | A | 4.0 | 2.4 | 0.1 | 1.9 | 2.0 | 0.7 |
| 470.7 | A | 4.6 | 1.8 | 0.0 | 0.0 | 0.7 | 0.1 |
| 490.3 | A | 11.0 | 0.5 | 13.2 | 1.9 | 0.1 | 0.1 |
| 516.0 | A | 4.1 | 1.3 | 8.1 | 0.9 | 0.3 | 0.2 |
| 539.7 | A | 9.3 | 12.7 | 35.9 | 0.9 | 0.3 | 0.1 |
| 543.1 | A | 0.1 | 11.0 | 3.6 | 10.0 | 1.0 | 0.7 |
| 559.3 | A | 2.0 | 25.3 | 7.3 | 1.4 | 0.0 | 0.0 |
| 568.3 | A | 8.8 | 6.5 | 1.7 | 0.2 | 0.2 | 0.3 |
| 590.5 | A | 17.1 | 11.2 | 4.9 | 0.7 | 0.6 | 0.0 |
| 593.8 | A | 4.8 | 13.2 | 8.0 | 0.3 | 0.0 | 2.0 |

The polar modes' values are for transverse waves, and a geometry that makes a longitudinal or an oblique wave would shift them.

The Raman tensors are static ones, which hold for a laser well below the crystal's electronic transitions. On its k-mesh, r²SCAN+rVV10+U gives 2.40 eV for both the gap and the smallest direct gap. The HSE06 run for the field gives a gap of 3.02 eV on its own mesh. The laser's 2.33 eV is 0.07 eV below the smallest calculated gap, where the approach to resonance can already strengthen some lines more than others.

These gaps are only a guide to where absorption starts, since semilocal functionals tend to make gaps too small, a k-mesh can miss the band edges, and excitons are left out. The modes' frequencies and symmetries don't depend on the laser, but the strengths are those of scattering far from resonance, and a spectrum measured with this laser may have different ones.

A band gap doesn't give the energies of any transitions within the f shell of Np, which can lie below it. One near the laser's energy could change the lines' strengths.

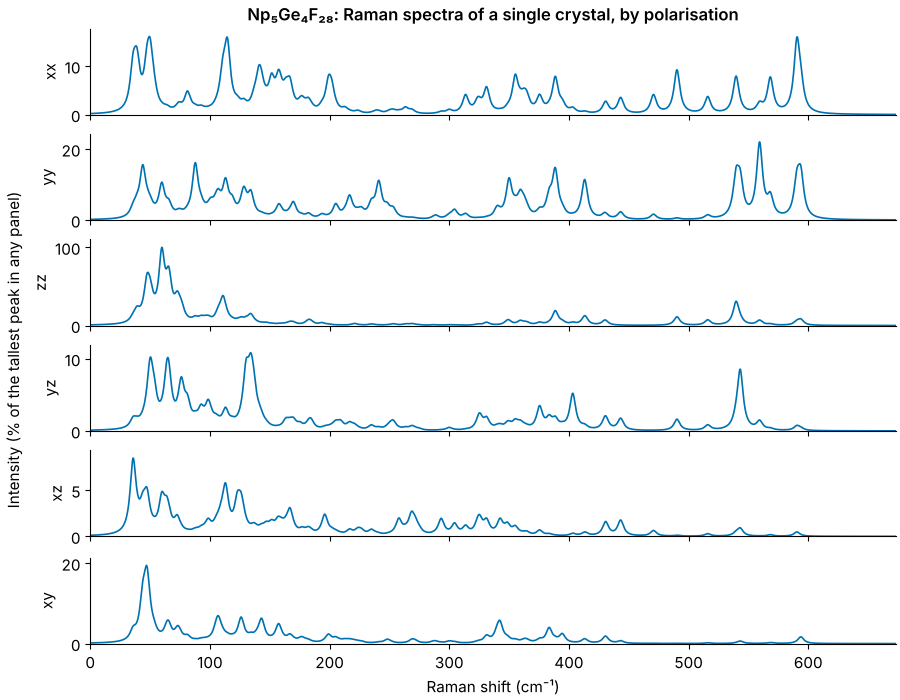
The Raman spectra of a single crystal of ordering F3-2 (P1) at 532 nm and 300 K, with resonance left out. Each panel's two letters are the Cartesian axes along which the incoming and the scattered light are polarised, and each has its own scale. Lines are drawn 6 cm⁻¹ wide.
